# Bound pairs of defects: Mg3Ga2B4O12, polymorph F2

The nominal charges in Mg3Ga2B4O12 are Mg +2, Ga +3, B +3 and O -2.

Defects of opposite charge attract, and two antisites that undo each other can sit side by side. So the cheapest neutral exchanges or pairs of vacancies were put in one cell and relaxed, the first on its chosen site and the second on the nearest site of its kind. A vacancy near its own interstitial wasn't tried. Such a pair may heal, but where it doesn't it can be much cheaper than the two apart. Such a cell is neutral, but its dipole still meets its images. That is taken away as for two point charges, of the size that the two have when apart, in the static permittivity, and half of it joins the error bar, taken at their nominal charges if those are larger.

The supercell of 63 atoms, the settings of VASP's r²SCAN+rVV10, the formation energy and the crystal's chemical potentials are those of the native point defects. There the perfect cell's energy was −564.9289 eV, and HSE06's band edges gave E_v = 1.952 eV and a gap of 6.14 eV.

## The B-on-Mg antisite with the Mg-on-B antisite

The two sites are 2.86 Å apart in the perfect crystal. VASP printed this energy after each step of the relaxation, in eV, and then these last iterations.

```
   1 F= -.54096103E+03 E0= -.54096103E+03  d E =-.382772E-30
   1 F= -.55435020E+03 E0= -.55435020E+03  d E =-.554350E+03
   2 F= -.55793732E+03 E0= -.55793732E+03  d E =-.557937E+03
   3 F= -.56020053E+03 E0= -.56020053E+03  d E =-.560201E+03
   4 F= -.56166004E+03 E0= -.56166004E+03  d E =-.561660E+03
   5 F= -.56199415E+03 E0= -.56199415E+03  d E =-.561994E+03
   6 F= -.56145442E+03 E0= -.56145442E+03  d E =-.561454E+03
   7 F= -.56244975E+03 E0= -.56244975E+03  d E =-.562450E+03
   8 F= -.56228672E+03 E0= -.56228672E+03  d E =-.562287E+03
   9 F= -.56274218E+03 E0= -.56274218E+03  d E =-.562742E+03
  10 F= -.56260005E+03 E0= -.56260005E+03  d E =-.562600E+03
  11 F= -.56284761E+03 E0= -.56284761E+03  d E =-.562848E+03
  12 F= -.56257806E+03 E0= -.56257806E+03  d E =-.562578E+03
  13 F= -.56292106E+03 E0= -.56292106E+03  d E =-.562921E+03
  14 F= -.56274298E+03 E0= -.56274298E+03  d E =-.562743E+03
  15 F= -.56294703E+03 E0= -.56294703E+03  d E =-.562947E+03
  16 F= -.56293651E+03 E0= -.56293651E+03  d E =-.562937E+03
  17 F= -.56294519E+03 E0= -.56294519E+03  d E =-.562945E+03
  18 F= -.56292066E+03 E0= -.56292066E+03  d E =-.562921E+03
  19 F= -.56296359E+03 E0= -.56296359E+03  d E =-.562964E+03
  20 F= -.56294116E+03 E0= -.56294116E+03  d E =-.562941E+03
  21 F= -.56297614E+03 E0= -.56297614E+03  d E =-.562976E+03
  22 F= -.56296108E+03 E0= -.56296108E+03  d E =-.562961E+03
  23 F= -.56297575E+03 E0= -.56297575E+03  d E =-.562976E+03
  24 F= -.56294658E+03 E0= -.56294658E+03  d E =-.562947E+03
  25 F= -.56297428E+03 E0= -.56297428E+03  d E =-.562974E+03
  26 F= -.56297020E+03 E0= -.56297020E+03  d E =-.562970E+03
  27 F= -.56297077E+03 E0= -.56297077E+03  d E =-.562971E+03
  28 F= -.56296374E+03 E0= -.56296374E+03  d E =-.562964E+03
   1 F= -.56296372E+03 E0= -.56296372E+03  d E =-.199433E-32

       N       E                     dE             d eps       ncg     rms          rms(c)
DAV:   1    -0.562963748794E+03   -0.56296E+03   -0.36660E-04   296   0.920E-02    0.283E-02
DAV:   2    -0.562963726012E+03    0.22781E-04   -0.95132E-05   208   0.526E-02    0.179E-02
DAV:   3    -0.562963727573E+03   -0.15607E-05   -0.20289E-04   240   0.635E-02    0.128E-02
DAV:   4    -0.562963723530E+03    0.40436E-05   -0.54719E-05   200   0.404E-02
   1 F= -.56296372E+03 E0= -.56296372E+03  d E =-.199433E-32

  free  energy   TOTEN  =      -562.96372353 eV
  energy  without entropy=     -562.96372353  energy(sigma->0) =     -562.96372353
```

With the other k-point the same atoms gave this.

```
   1 F= -.56271125E+03 E0= -.56271125E+03  d E =-.206521E-26
```

Among the native defects, the two relaxed states gave these values.

| State | E_defect − E_perfect (eV) | Far atoms' constant (V) | E_corr (eV) | E_f against the pure elements, at E_F = 0 (eV) |
|---|---|---|---|---|
| B-on-Mg antisite at +1 | −5.724 | −0.018 | 0.300 | −0.18 |
| Mg-on-B antisite at −1 | 9.304 | 0.003 | 0.286 | 4.35 |

The pair's cell lies −562.9637 − (−564.9289) = 1.965 eV from the perfect one, and its largest force ended at 0.261 eV/Å. The relaxation and the second sampling of k took 14 min of wall time on 16 CPU cores. Far apart the two are cheapest at charges +1 and −1, where they cost (−5.724) + (0.300) + (9.304) + (0.286) = 4.166 eV, counting each one's difference and its correction. Two such point charges attract by 0.641 eV among their images and by 0.576 eV alone, so +0.065 eV is added to the pair's cell. Their binding energy is 4.166 − (2.030) = 2.14 ± 0.28 eV, where a positive value means that they attract. The error bar covers the k-points, the corrections and the three relaxations, and leaves out strain between images and the functional. An exchange adds and removes nothing, so the pair costs 2.03 eV under any conditions.

At the undoped crystal's Fermi level at 600 K a lone defect can take another charge. In their lowest charges there, the two cost 4.08 eV when O-rich and 4.17 eV when O-poor, so against those the neutral pair is bound by 2.05 and 2.14 eV. A charged pair wasn't tried, and could bind more.

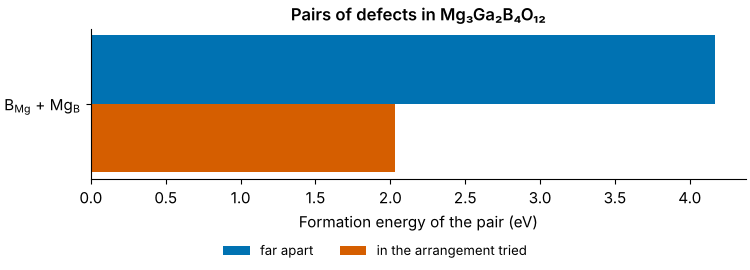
Each neutral pair's formation energy with its two defects far apart, and with the second on the nearest site of its kind to the first one's chosen site, which needn't be the closest pair in the crystal. The difference is their binding energy. A subscript is the site.

One arrangement of each pair was tried: the first defect on its chosen site, and the second on the nearest to that, which needn't be its own best. Another may bind more strongly.
